# Powder patterns and thermal motion: RbMgAuBr4, polymorph S3

DFT here is VASP in r²SCAN+rVV10.

The nominal charges in RbMgAuBr4 are Rb +1, Mg +2, Au +1 and Br -1.

The phonons here are calculated in the learned interatomic potential that was used for the structure search.

A powder pattern is how a laboratory would recognise the phase. The lines' places follow from the cell by Bragg's law, λ = 2d sin θ, and their strengths from the structure factor F = Σ f·exp(−2π² g·U·g)·exp(2πi g·r), summed over the atoms. Here g is the reciprocal vector of length 1/d, r an atom's place, U its tensor of mean square displacements, and f its scattering strength. For X-rays f starts at the atomic number and falls with sin θ/λ, and for neutrons it's a fixed length, which doesn't grow with the atomic number. Both come from standard tables for neutral, natural atoms. The wavelength is set to λ = 1.5406 Å (copper Kα₁) throughout.

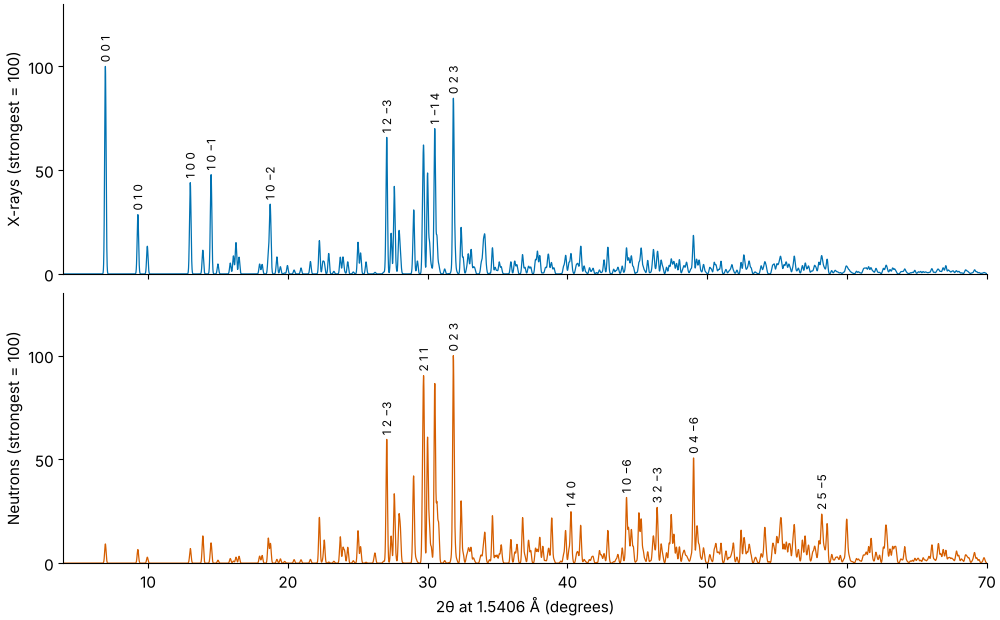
The calculated powder pattern of S3, for X-rays (top) and neutrons (bottom). Lines are given a full width of 0.12°, and some strong peaks are labelled, in the conventional cell of S3, by the reflection that adds the most at their top.

## Polymorph S3

DFT's static cell, in P1, has a = 6.750, b = 9.813 and c = 13.127 Å, with α = 105.7°, β = 91.7° and γ = 90.4°. The thermal strain comes from the learned potential's phonons in twelve strained cells. To first order it is the elastic compliance times Σ E·γ/V, where E is a mode's energy with its zero-point part, γ its Grüneisen tensor and V the volume. At 300 K that gives 0.86%, 1.01% and 0.80% along a, b and c. The cell then has a = 6.807, b = 9.912 and c = 13.231 Å, with α = 105.9°, β = 92.1° and γ = 90.2°, which is 2.6% larger in volume. The fractional coordinates are left as DFT's.

### Thermal motion

An atom of mass m has U = Σ E·e·e*/(m·ω²), averaged over the mesh's wave vectors and summed over the branches, where E is a mode's energy with its zero-point part and e the atom's part of its eigenvector. These come from the learned potential's harmonic phonons, on a mesh of 12×8×6. A finite mesh misses a little of the longest waves' motion. At 300 K the distinct sites have the following, in Å², with B = 8π²U for the mean.

| Element and Wyckoff letter | x | y | z | Least U | Middle | Greatest | Mean U | B |
| --- | --- | --- | --- | --- | --- | --- | --- | --- |
| Mg a | 0.8784 | 0.7025 | 0.0667 | 0.0172 | 0.0192 | 0.0239 | 0.0201 | 1.59 |
| Mg a | 0.3767 | 0.3140 | 0.9660 | 0.0157 | 0.0187 | 0.0209 | 0.0185 | 1.46 |
| Mg a | 0.3521 | 0.8066 | 0.9551 | 0.0159 | 0.0211 | 0.0233 | 0.0201 | 1.59 |
| Mg a | 0.8628 | 0.1976 | 0.0515 | 0.0167 | 0.0196 | 0.0201 | 0.0188 | 1.48 |
| Br a | 0.7752 | 0.7276 | 0.2552 | 0.0182 | 0.0341 | 0.0350 | 0.0291 | 2.30 |
| Br a | 0.2292 | 0.3145 | 0.7730 | 0.0165 | 0.0242 | 0.0426 | 0.0278 | 2.19 |
| Br a | 0.4980 | 0.7579 | 0.7580 | 0.0194 | 0.0254 | 0.0381 | 0.0276 | 2.18 |
| Br a | 0.0244 | 0.1863 | 0.2345 | 0.0159 | 0.0226 | 0.0370 | 0.0252 | 1.99 |
| Br a | 0.9359 | 0.6259 | 0.5103 | 0.0191 | 0.0278 | 0.1106 | 0.0525 | 4.14 |
| Br a | 0.4844 | 0.4084 | 0.4718 | 0.0288 | 0.0333 | 0.0372 | 0.0331 | 2.62 |
| Br a | 0.9029 | 0.1358 | 0.5187 | 0.0243 | 0.0377 | 0.0550 | 0.0390 | 3.08 |
| Br a | 0.4810 | 0.9037 | 0.5144 | 0.0236 | 0.0342 | 0.0453 | 0.0344 | 2.72 |
| Br a | 0.0563 | 0.4393 | 0.0590 | 0.0135 | 0.0161 | 0.0288 | 0.0195 | 1.54 |
| Br a | 0.5451 | 0.5701 | 0.9703 | 0.0133 | 0.0163 | 0.0281 | 0.0192 | 1.52 |
| Br a | 0.1856 | 0.0652 | 0.9473 | 0.0140 | 0.0170 | 0.0265 | 0.0192 | 1.51 |
| Br a | 0.6920 | 0.9370 | 0.0387 | 0.0127 | 0.0163 | 0.0270 | 0.0187 | 1.47 |
| Br a | 0.0233 | 0.6797 | 0.8736 | 0.0152 | 0.0194 | 0.0297 | 0.0214 | 1.69 |
| Br a | 0.5489 | 0.3183 | 0.1473 | 0.0164 | 0.0187 | 0.0279 | 0.0210 | 1.66 |
| Br a | 0.2141 | 0.8374 | 0.1410 | 0.0165 | 0.0202 | 0.0245 | 0.0204 | 1.61 |
| Br a | 0.6901 | 0.1930 | 0.8708 | 0.0143 | 0.0174 | 0.0304 | 0.0207 | 1.64 |
| Rb a | 0.3107 | 0.6184 | 0.2991 | 0.0283 | 0.0328 | 0.0455 | 0.0355 | 2.80 |
| Rb a | 0.7297 | 0.4241 | 0.7097 | 0.0258 | 0.0338 | 0.0429 | 0.0342 | 2.70 |
| Rb a | 0.9161 | 0.9426 | 0.7013 | 0.0202 | 0.0433 | 0.0541 | 0.0392 | 3.10 |
| Rb a | 0.5607 | 0.0656 | 0.3053 | 0.0231 | 0.0316 | 0.0423 | 0.0323 | 2.55 |
| Au a | 0.3616 | 0.1108 | 0.6416 | 0.0210 | 0.0257 | 0.0263 | 0.0243 | 1.92 |
| Au a | 0.1990 | 0.2727 | 0.5032 | 0.0187 | 0.0315 | 0.0386 | 0.0296 | 2.34 |
| Au a | 0.9608 | 0.4022 | 0.3714 | 0.0176 | 0.0252 | 0.0319 | 0.0249 | 1.97 |
| Au a | 0.2352 | 0.6643 | 0.6252 | 0.0229 | 0.0283 | 0.0437 | 0.0316 | 2.49 |

| T (K) | Mean U of Mg | Mean U of Br | Mean U of Rb | Mean U of Au |
| --- | --- | --- | --- | --- |
| 0 | 0.0041 | 0.0029 | 0.0036 | 0.0020 |
| 100 | 0.0077 | 0.0094 | 0.0122 | 0.0094 |
| 200 | 0.0133 | 0.0180 | 0.0237 | 0.0185 |
| 300 | 0.0194 | 0.0268 | 0.0353 | 0.0276 |
| 400 | 0.0255 | 0.0356 | 0.0470 | 0.0368 |
| 600 | 0.0379 | 0.0533 | 0.0704 | 0.0551 |
| 900 | 0.0566 | 0.0799 | 0.1055 | 0.0827 |

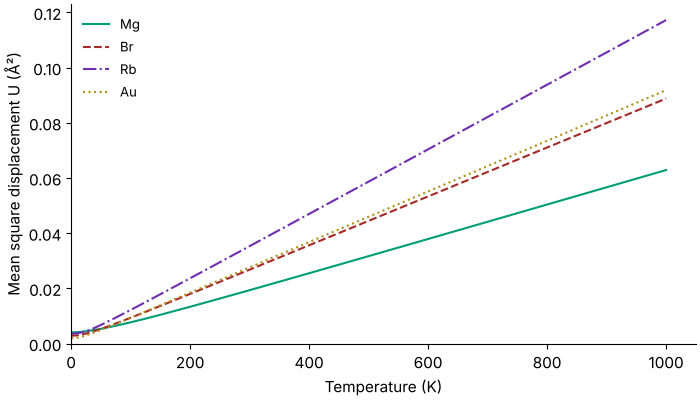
The harmonic mean square displacement along one direction in S3, averaged over directions and over each element's atoms. What remains at 0 K is zero-point motion.

### The strongest X-ray line, worked through

For 0 0 1, d = 12.7158 Å, so 2θ = 6.95° and sin θ/λ = 0.0393 per Å. Each element's sum is over its atoms in the calculated cell of 28, and holds their phases and thermal factors.

| Element | f (electrons) | Sum, real part | Imaginary part |
| --- | --- | --- | --- |
| Mg | 11.69 | 3.790 | 0.234 |
| Br | 34.55 | 2.740 | 0.136 |
| Rb | 36.33 | −1.191 | −0.027 |
| Au | 78.32 | −3.018 | −0.779 |

Adding f times each sum gives |F| = 150.9 electrons. The line's strength is |F|² times the number of equivalent reflections, 2, times the Lorentz and polarisation factor (1 + cos²2θ)/(sin²θ·cos θ) = 542.0. Neutrons have the same form without the factor 1 + cos²2θ.

### Lines

From 2θ = 3.1° to 70°, 491 distinct reflections reach 1% of the strongest for X-rays or for neutrons. These are the 150 strongest. Reflections that overlap are listed apart.

| h k l | d (Å) | 2θ (°) | Equivalents | X-ray F (electrons) | X-ray strength (strongest = 100) | Neutron F (fm) | Neutron strength (strongest = 100) |
| --- | --- | --- | --- | --- | --- | --- | --- |
| 0 0 1 | 12.7158 | 6.95 | 2 | 150.9 | 100.0 | 8.5 | 11.5 |
| 0 1 0 | 9.5320 | 9.27 | 2 | 107.9 | 28.6 | 9.5 | 8.1 |
| 0 1 −1 | 8.8852 | 9.95 | 2 | 79.2 | 13.4 | 6.8 | 3.6 |
| 1 0 0 | 6.8020 | 13.00 | 2 | 138.5 | 23.8 | 8.2 | 3.0 |
| 0 1 1 | 6.7861 | 13.04 | 2 | 134.2 | 22.2 | 11.5 | 6.0 |
| 0 0 2 | 6.3579 | 13.92 | 2 | 102.9 | 11.4 | 20.2 | 16.3 |
| 0 1 −2 | 6.1203 | 14.46 | 2 | 80.4 | 6.5 | 8.1 | 2.4 |
| 1 0 −1 | 6.0980 | 14.51 | 2 | 210.5 | 43.9 | 17.0 | 10.6 |
| 1 −1 0 | 5.5755 | 15.88 | 2 | 79.8 | 5.3 | 9.4 | 2.7 |
| 1 1 0 | 5.4989 | 16.11 | 2 | 104.1 | 8.7 | 6.4 | 1.2 |
| 1 1 −1 | 5.4372 | 16.29 | 2 | 138.8 | 15.1 | 11.1 | 3.6 |
| 1 −1 1 | 5.3656 | 16.51 | 2 | 103.1 | 8.1 | 12.0 | 4.1 |
| 0 2 0 | 4.7660 | 18.60 | 2 | 120.9 | 8.7 | 25.6 | 14.8 |
| 1 0 −2 | 4.7383 | 18.71 | 2 | 174.0 | 17.8 | 3.6 | 0.3 |
| 1 1 1 | 4.7306 | 18.74 | 2 | 96.2 | 5.4 | 14.6 | 4.7 |
| 0 1 2 | 4.7249 | 18.77 | 2 | 155.6 | 14.2 | 17.7 | 7.0 |
| 1 1 −2 | 4.6151 | 19.22 | 2 | 121.3 | 8.2 | 10.3 | 2.2 |
| 0 2 1 | 4.1080 | 21.62 | 2 | 116.9 | 6.0 | 11.5 | 2.2 |
| 1 2 −1 | 3.9914 | 22.25 | 2 | 167.3 | 11.5 | 35.1 | 19.7 |
| 1 −2 1 | 3.9911 | 22.26 | 2 | 105.2 | 4.6 | 21.9 | 7.6 |
| −1 1 2 | 3.9485 | 22.50 | 2 | 116.1 | 5.4 | 9.9 | 1.5 |
| 1 −2 0 | 3.9303 | 22.60 | 2 | 112.9 | 5.1 | 29.7 | 13.6 |
| 1 2 0 | 3.8766 | 22.92 | 2 | 159.7 | 9.9 | 6.7 | 0.7 |
| 1 2 −2 | 3.7432 | 23.75 | 2 | 149.8 | 8.1 | 33.5 | 15.7 |
| 0 2 −3 | 3.7128 | 23.95 | 2 | 125.7 | 5.6 | 21.4 | 6.3 |
| 1 −2 2 | 3.6964 | 24.06 | 2 | 52.6 | 1.0 | 22.3 | 6.8 |
| 1 0 −3 | 3.6623 | 24.28 | 2 | 130.8 | 5.9 | 26.5 | 9.5 |
| −1 2 1 | 3.5565 | 25.02 | 2 | 217.5 | 15.2 | 39.0 | 19.3 |
| 0 1 3 | 3.5302 | 25.21 | 2 | 167.1 | 8.9 | 25.8 | 8.3 |
| 1 2 1 | 3.4778 | 25.59 | 2 | 137.5 | 5.8 | 6.7 | 0.5 |
| 1 2 −3 | 3.2908 | 27.07 | 2 | 489.9 | 65.4 | 82.1 | 73.6 |
| 2 0 1 | 3.2538 | 27.39 | 2 | 271.4 | 19.6 | 38.9 | 16.2 |
| 1 −2 3 | 3.2280 | 27.61 | 2 | 398.4 | 41.5 | 62.3 | 40.8 |
| 2 1 −1 | 3.1909 | 27.94 | 2 | 249.4 | 15.9 | 45.0 | 20.9 |
| −1 1 3 | 3.1833 | 28.01 | 2 | 146.7 | 5.5 | 16.9 | 2.9 |
| 0 0 4 | 3.1789 | 28.05 | 2 | 65.8 | 1.1 | 34.6 | 12.2 |
| 0 3 0 | 3.1773 | 28.06 | 2 | 145.5 | 5.3 | 21.6 | 4.7 |
| −2 1 1 | 3.0794 | 28.97 | 2 | 195.3 | 9.0 | 53.3 | 27.3 |
| −1 2 2 | 3.0750 | 29.01 | 2 | 318.4 | 23.9 | 55.4 | 29.4 |
| 2 0 −2 | 3.0490 | 29.27 | 2 | 164.0 | 6.2 | 7.5 | 0.5 |
| 1 1 −4 | 3.0109 | 29.65 | 2 | 272.4 | 16.7 | 64.8 | 38.7 |
| 2 1 −2 | 3.0092 | 29.66 | 2 | 251.9 | 14.2 | 35.9 | 11.8 |
| 2 1 1 | 3.0031 | 29.73 | 2 | 458.6 | 47.0 | 98.4 | 88.6 |
| 1 −3 1 | 2.9770 | 29.99 | 2 | 468.6 | 48.1 | 90.7 | 74.0 |
| 1 3 −1 | 2.9653 | 30.11 | 2 | 190.2 | 7.9 | 46.1 | 19.0 |
| 0 3 −3 | 2.9617 | 30.15 | 2 | 189.6 | 7.8 | 23.6 | 5.0 |
| 2 0 2 | 2.9512 | 30.26 | 2 | 126.9 | 3.5 | 32.1 | 9.1 |
| 1 −1 4 | 2.9279 | 30.51 | 2 | 563.4 | 67.1 | 107.1 | 100.0 |
| 1 0 −4 | 2.9242 | 30.55 | 2 | 122.5 | 3.2 | 31.7 | 8.8 |
| 1 3 −2 | 2.9135 | 30.66 | 2 | 289.8 | 17.6 | 62.6 | 33.8 |
| 1 −3 2 | 2.9023 | 30.78 | 2 | 99.4 | 2.0 | 49.3 | 20.8 |
| −2 1 2 | 2.8092 | 31.83 | 2 | 374.3 | 27.0 | 83.8 | 56.5 |
| 0 2 3 | 2.8079 | 31.84 | 2 | 542.7 | 56.7 | 91.3 | 67.1 |
| 2 2 −1 | 2.7994 | 31.94 | 2 | 232.6 | 10.4 | 34.2 | 9.4 |
| 1 −2 4 | 2.7616 | 32.39 | 2 | 346.6 | 22.3 | 69.0 | 37.1 |
| 2 2 0 | 2.7494 | 32.54 | 2 | 206.0 | 7.8 | 27.9 | 6.0 |
| 2 0 −3 | 2.7049 | 33.09 | 2 | 187.6 | 6.2 | 31.1 | 7.2 |
| 1 −3 3 | 2.7019 | 33.13 | 2 | 188.8 | 6.3 | 17.9 | 2.4 |
| 0 3 −4 | 2.6378 | 33.96 | 2 | 187.9 | 5.9 | 22.1 | 3.5 |
| 2 −1 3 | 2.6345 | 34.00 | 2 | 240.8 | 9.7 | 30.0 | 6.4 |
| −1 2 3 | 2.6277 | 34.09 | 2 | 309.9 | 16.0 | 48.3 | 16.5 |
| 2 2 1 | 2.5878 | 34.64 | 2 | 280.2 | 12.6 | 64.1 | 28.3 |
| 0 2 −5 | 2.5532 | 35.12 | 2 | 190.2 | 5.6 | 27.2 | 5.0 |
| 0 0 5 | 2.5432 | 35.26 | 2 | 147.5 | 3.4 | 39.9 | 10.6 |
| 1 1 −5 | 2.4958 | 35.95 | 2 | 186.9 | 5.2 | 46.6 | 14.0 |
| 0 4 −1 | 2.4679 | 36.37 | 2 | 163.0 | 3.8 | 35.3 | 7.8 |
| −2 2 2 | 2.4406 | 36.80 | 2 | 212.1 | 6.3 | 61.4 | 23.2 |
| 1 2 −5 | 2.4155 | 37.19 | 2 | 128.4 | 2.3 | 32.7 | 6.5 |
| 1 0 −5 | 2.4133 | 37.23 | 2 | 32.1 | 0.1 | 30.6 | 5.7 |
| 2 1 3 | 2.4040 | 37.38 | 2 | 153.6 | 3.2 | 34.7 | 7.2 |
| 0 4 0 | 2.3830 | 37.72 | 2 | 210.1 | 5.9 | 37.7 | 8.4 |
| 2 −3 1 | 2.3754 | 37.84 | 2 | 239.5 | 7.6 | 29.7 | 5.2 |
| 2 2 2 | 2.3653 | 38.01 | 2 | 185.0 | 4.5 | 43.8 | 11.2 |
| 1 0 5 | 2.3521 | 38.23 | 2 | 61.1 | 0.5 | 41.8 | 10.0 |
| 2 −3 2 | 2.3311 | 38.59 | 2 | 208.7 | 5.5 | 25.8 | 3.8 |
| 2 −1 4 | 2.3271 | 38.66 | 2 | 227.6 | 6.5 | 29.2 | 4.8 |
| 1 4 −1 | 2.3144 | 38.88 | 2 | 148.5 | 2.7 | 65.2 | 23.7 |
| 1 −4 0 | 2.2593 | 39.87 | 2 | 188.3 | 4.2 | 56.0 | 16.7 |
| 1 4 0 | 2.2388 | 40.25 | 2 | 275.7 | 8.8 | 74.3 | 28.9 |
| 1 3 −5 | 2.2127 | 40.75 | 2 | 191.8 | 4.1 | 32.2 | 5.3 |
| −2 2 3 | 2.2030 | 40.93 | 2 | 207.4 | 4.8 | 54.0 | 14.8 |
| −2 1 4 | 2.2013 | 40.97 | 2 | 238.0 | 6.3 | 36.8 | 6.9 |
| −1 4 1 | 2.1355 | 42.29 | 2 | 135.4 | 1.9 | 39.0 | 7.3 |
| 3 −1 2 | 2.1068 | 42.89 | 2 | 338.8 | 11.5 | 59.8 | 16.7 |
| 1 0 −6 | 2.0463 | 44.23 | 2 | 347.7 | 11.3 | 90.1 | 36.0 |
| 0 4 −5 | 2.0403 | 44.36 | 2 | 248.6 | 5.7 | 63.8 | 18.0 |
| 3 2 −2 | 2.0309 | 44.58 | 2 | 277.9 | 7.1 | 61.9 | 16.8 |
| 0 2 5 | 2.0249 | 44.72 | 2 | 167.6 | 2.6 | 39.6 | 6.8 |
| 3 −2 2 | 2.0084 | 45.11 | 2 | 223.7 | 4.5 | 80.4 | 27.7 |
| 1 0 6 | 2.0012 | 45.28 | 2 | 350.3 | 10.9 | 75.9 | 24.5 |
| 2 −4 2 | 1.9956 | 45.41 | 2 | 162.9 | 2.3 | 39.9 | 6.8 |
| 3 0 3 | 1.9674 | 46.10 | 2 | 166.7 | 2.4 | 37.6 | 5.8 |
| 3 2 −3 | 1.9551 | 46.41 | 2 | 238.5 | 4.8 | 82.0 | 27.4 |
| 1 4 2 | 1.9527 | 46.47 | 2 | 272.0 | 6.2 | 39.2 | 6.3 |
| −2 1 5 | 1.9436 | 46.70 | 2 | 273.7 | 6.2 | 50.8 | 10.4 |
| −1 3 4 | 1.9283 | 47.09 | 2 | 199.6 | 3.2 | 39.5 | 6.2 |
| 1 2 5 | 1.9212 | 47.27 | 2 | 223.7 | 4.0 | 53.9 | 11.5 |
| 3 −2 3 | 1.9156 | 47.42 | 2 | 291.0 | 6.8 | 84.1 | 27.8 |
| 2 2 4 | 1.9080 | 47.62 | 2 | 250.7 | 5.0 | 63.6 | 15.8 |
| −1 1 6 | 1.9017 | 47.79 | 2 | 157.2 | 1.9 | 42.3 | 6.9 |
| 1 −5 1 | 1.8933 | 48.02 | 2 | 261.0 | 5.3 | 44.1 | 7.5 |
| 3 3 −2 | 1.8576 | 49.00 | 2 | 232.0 | 4.0 | 47.9 | 8.5 |
| 2 3 3 | 1.8569 | 49.02 | 2 | 156.1 | 1.8 | 44.7 | 7.4 |
| 0 4 −6 | 1.8564 | 49.03 | 2 | 358.6 | 9.5 | 109.5 | 44.6 |
| 2 4 1 | 1.8498 | 49.22 | 2 | 262.1 | 5.0 | 50.1 | 9.3 |
| 3 2 −4 | 1.8470 | 49.30 | 2 | 189.3 | 2.6 | 64.4 | 15.3 |
| 1 −5 0 | 1.8427 | 49.42 | 2 | 298.7 | 6.5 | 52.8 | 10.2 |
| 1 4 −6 | 1.8014 | 50.63 | 2 | 224.3 | 3.5 | 44.0 | 6.8 |
| 1 4 3 | 1.7898 | 50.99 | 2 | 299.4 | 6.1 | 57.0 | 11.3 |
| −2 4 2 | 1.7782 | 51.34 | 2 | 166.4 | 1.8 | 39.6 | 5.4 |
| −1 5 1 | 1.7612 | 51.87 | 2 | 143.4 | 1.3 | 58.1 | 11.4 |
| 1 5 1 | 1.7441 | 52.42 | 2 | 244.4 | 3.8 | 56.6 | 10.7 |
| −2 3 4 | 1.7440 | 52.42 | 2 | 165.8 | 1.7 | 52.1 | 9.0 |
| 1 0 7 | 1.7381 | 52.61 | 2 | 280.0 | 4.9 | 44.9 | 6.7 |
| 3 3 −4 | 1.7370 | 52.65 | 2 | 155.7 | 1.5 | 40.6 | 5.4 |
| 1 −3 7 | 1.7311 | 52.84 | 2 | 182.1 | 2.1 | 42.4 | 5.9 |
| 3 0 −5 | 1.7263 | 53.00 | 2 | 242.6 | 3.6 | 46.3 | 7.0 |
| 2 3 4 | 1.6934 | 54.11 | 2 | 260.9 | 4.0 | 69.4 | 15.2 |
| 3 −1 5 | 1.6909 | 54.20 | 2 | 217.4 | 2.8 | 44.0 | 6.1 |
| 4 0 1 | 1.6769 | 54.69 | 2 | 175.2 | 1.8 | 47.8 | 7.1 |
| −1 1 7 | 1.6654 | 55.10 | 2 | 177.9 | 1.8 | 50.9 | 8.0 |
| 3 4 −1 | 1.6634 | 55.17 | 2 | 242.1 | 3.3 | 48.0 | 7.1 |
| −4 1 1 | 1.6618 | 55.23 | 2 | 241.7 | 3.3 | 58.3 | 10.4 |
| −1 5 2 | 1.6605 | 55.28 | 2 | 193.2 | 2.1 | 50.2 | 7.7 |
| 3 0 5 | 1.6604 | 55.28 | 2 | 164.5 | 1.5 | 42.6 | 5.5 |
| −2 4 3 | 1.6587 | 55.34 | 2 | 149.5 | 1.3 | 49.1 | 7.4 |
| 3 −4 0 | 1.6548 | 55.49 | 2 | 269.0 | 4.0 | 59.0 | 10.6 |
| 2 −5 4 | 1.6378 | 56.11 | 2 | 183.8 | 1.8 | 54.4 | 8.8 |
| 1 1 7 | 1.6349 | 56.22 | 2 | 350.0 | 6.6 | 78.7 | 18.4 |
| −4 1 2 | 1.6189 | 56.83 | 2 | 163.9 | 1.4 | 43.2 | 5.5 |
| 2 3 −7 | 1.6146 | 56.99 | 2 | 198.8 | 2.1 | 63.9 | 11.9 |
| 4 0 −3 | 1.6000 | 57.56 | 2 | 139.0 | 1.0 | 43.7 | 5.5 |
| −2 3 5 | 1.5887 | 58.01 | 2 | 163.5 | 1.3 | 49.5 | 6.9 |
| 3 1 5 | 1.5857 | 58.13 | 2 | 215.4 | 2.3 | 46.9 | 6.2 |
| 2 5 −5 | 1.5840 | 58.20 | 2 | 319.3 | 5.1 | 82.5 | 19.2 |
| 4 1 2 | 1.5818 | 58.28 | 2 | 255.7 | 3.3 | 56.6 | 9.0 |
| 3 0 −6 | 1.5794 | 58.38 | 2 | 219.6 | 2.4 | 50.2 | 7.1 |
| 2 −3 7 | 1.5742 | 58.59 | 2 | 318.3 | 5.0 | 78.5 | 17.2 |
| 1 6 0 | 1.5420 | 59.94 | 2 | 160.7 | 1.2 | 46.3 | 5.8 |
| 0 4 5 | 1.5408 | 59.99 | 2 | 177.7 | 1.5 | 81.5 | 17.9 |
| 2 2 −8 | 1.5055 | 61.55 | 2 | 256.4 | 2.9 | 58.7 | 8.9 |
| 4 2 2 | 1.5015 | 61.73 | 2 | 157.2 | 1.1 | 65.6 | 11.1 |
| 2 −6 3 | 1.4794 | 62.76 | 2 | 164.9 | 1.2 | 66.6 | 11.2 |
| −4 2 3 | 1.4774 | 62.85 | 2 | 217.3 | 2.0 | 67.8 | 11.5 |
| 2 3 −8 | 1.4729 | 63.07 | 2 | 206.5 | 1.8 | 55.0 | 7.6 |
| 0 2 −9 | 1.4688 | 63.26 | 2 | 246.6 | 2.5 | 56.5 | 7.9 |
| 2 6 −1 | 1.4660 | 63.40 | 2 | 192.1 | 1.5 | 48.5 | 5.8 |
| 2 −2 8 | 1.4639 | 63.50 | 2 | 170.9 | 1.2 | 57.2 | 8.1 |
| 2 −6 4 | 1.4511 | 64.12 | 2 | 215.8 | 1.9 | 59.0 | 8.5 |
| 0 4 6 | 1.4040 | 66.55 | 2 | 164.2 | 1.0 | 54.0 | 6.7 |

## Limits

As a test, six supercells were drawn from the harmonic phonons' own distribution of displacements, with zero-point motion. This is the rms force that the harmonic constants miss in them, as a share of the whole, at the first of 100, 300 and 600 K where it passes 40%. The test's supercell is smaller than the phonons', and has harmonic constants of its own. A large share need not shift an element's mean frequency much.

| T (K) | All atoms of S3 | Mg | Br | Rb | Au |
| --- | --- | --- | --- | --- | --- |
| 300 | 33% | 35% | 32% | 43% | 30% |
| 600 | 52% | 57% | 50% | 63% | 46% |

Texture, absorption, anomalous scattering and diffuse scattering are left out. In S3 52% of the rms force at 600 K isn't harmonic, so its values at that temperature and above are rough. For Rb in S3 43% of the rms force isn't harmonic at 300 K, so that element's motion is rough from there. No separate long-range electric term is added to the phonons, so the splitting of longitudinal from transverse optical modes is missing at Γ and rough near it.
